# Inelastic neutron scattering: Rb3Li2Tl2Ag2Sb9O27, polymorph S23

The nominal charges in Rb3Li2Tl2Ag2Sb9O27 are Rb +1, Li +1, Tl +1, Ag +1, Sb +5 and O -2.

The phonons here are calculated in the learned interatomic potential that was used for the structure search.

A neutron that creates a phonon loses that phonon's energy, so the scattering at each momentum transfer Q maps the spectrum. For one mode of angular frequency ω and eigenvector e, the strength is |Σ b·exp(−Q·U·Q/2)·(Q·e)/√m|²·(n + 1)·ħ/(2ω). Σ runs over the primitive cell's N atoms, b is the natural element's coherent scattering length in pymatgen's table, U the atom's mean square displacement, m its mass and n the mode's occupation. The dynamical matrix is taken at Q with the atoms' positions in its phases, so e already holds the phase factor through which the atoms interfere. S(Q, E) is the sum of the strengths in an energy bin, averaged over the directions of Q, and divided by N and by the bin's width. Modes under 0.1 THz are left out.

## Polymorph S23

The phonons are the learned potential's, from a supercell of 2970 atoms. In each of 40 shells of Q, 0.25 1/Å thick, 100 vectors were drawn at random. The table gives S(Q, E) in thousandths of fm² per meV and atom, averaged over ranges of Q in 1/Å. Empty rows are skipped. Below the optical modes the scattering comes from few of the vectors, and is the least sure. Warming fills the low modes, but its thermal factor also weakens every one-phonon line, so the warm spectrum can lie under the cold one at high energies.

| Energy (meV) | 20 K, Q 0 to 2 | 20 K, Q 2 to 4 | 20 K, Q 4 to 6 | 20 K, Q 6 to 8 | 20 K, Q 8 to 10 | 300 K, Q 2 to 10 |
| --- | --- | --- | --- | --- | --- | --- |
| 0.0 to 2.6 | 1.7 | 16.5 | 49.9 | 50.6 | 90.9 | 188.4 |
| 2.6 to 5.3 | 2.6 | 27.4 | 70.9 | 132.5 | 194.6 | 330.0 |
| 5.3 to 7.9 | 1.7 | 17.9 | 44.5 | 84.8 | 126.5 | 155.7 |
| 7.9 to 10.5 | 1.6 | 15.9 | 42.0 | 78.1 | 109.3 | 128.6 |
| 10.5 to 13.1 | 2.0 | 17.7 | 47.5 | 86.8 | 126.6 | 118.4 |
| 13.1 to 15.8 | 1.1 | 12.9 | 31.9 | 64.5 | 86.3 | 79.1 |
| 15.8 to 18.4 | 1.0 | 11.0 | 25.9 | 56.8 | 75.4 | 62.6 |
| 18.4 to 21.0 | 0.9 | 9.8 | 22.7 | 52.4 | 67.7 | 51.2 |
| 21.0 to 23.6 | 0.5 | 6.7 | 15.5 | 28.6 | 39.4 | 29.2 |
| 23.6 to 26.3 | 0.7 | 12.0 | 30.5 | 56.0 | 77.4 | 52.9 |
| 26.3 to 28.9 | 0.7 | 9.4 | 24.9 | 46.1 | 66.0 | 41.4 |
| 28.9 to 31.5 | 0.9 | 11.3 | 27.3 | 50.3 | 73.6 | 43.6 |
| 31.5 to 34.1 | 0.9 | 10.1 | 27.3 | 48.3 | 72.6 | 42.2 |
| 34.1 to 36.8 | 0.5 | 5.1 | 11.7 | 23.0 | 32.9 | 18.9 |
| 36.8 to 39.4 | 0.9 | 9.5 | 23.4 | 42.0 | 68.2 | 35.8 |
| 39.4 to 42.0 | 0.9 | 8.2 | 19.7 | 37.1 | 58.4 | 30.1 |
| 42.0 to 44.6 | 1.0 | 7.2 | 18.9 | 34.7 | 51.3 | 26.5 |
| 44.6 to 47.3 | 1.1 | 6.9 | 18.6 | 32.6 | 52.1 | 25.2 |
| 47.3 to 49.9 | 1.3 | 7.3 | 18.1 | 30.6 | 46.8 | 23.1 |
| 49.9 to 52.5 | 0.7 | 3.7 | 9.6 | 16.6 | 24.6 | 12.2 |
| 52.5 to 55.1 | 1.2 | 6.6 | 18.6 | 31.4 | 47.3 | 23.4 |
| 55.1 to 57.8 | 1.3 | 8.2 | 21.2 | 37.6 | 53.2 | 26.8 |
| 57.8 to 60.4 | 0.8 | 7.1 | 17.6 | 31.6 | 46.9 | 22.8 |
| 60.4 to 63.0 | 0.8 | 7.3 | 19.4 | 35.0 | 47.6 | 24.2 |
| 63.0 to 65.6 | 0.7 | 7.8 | 20.9 | 36.0 | 52.0 | 25.8 |
| 65.6 to 68.3 | 0.6 | 5.3 | 14.3 | 25.2 | 35.8 | 17.7 |
| 68.3 to 70.9 | 0.8 | 5.4 | 13.7 | 24.9 | 36.6 | 17.5 |
| 70.9 to 73.5 | 1.2 | 5.7 | 16.1 | 28.1 | 43.5 | 20.0 |
| 73.5 to 76.1 | 1.4 | 6.6 | 17.8 | 31.9 | 49.4 | 22.2 |
| 76.1 to 78.8 | 1.3 | 5.7 | 14.5 | 28.4 | 41.2 | 19.0 |
| 78.8 to 81.4 | 0.9 | 3.5 | 10.1 | 18.1 | 29.0 | 12.8 |
| 81.4 to 84.0 | 0.1 | 0.5 | 1.4 | 2.1 | 4.4 | 1.8 |
| 84.0 to 86.6 | 0.0 | 0.1 | 0.2 | 0.2 | 0.7 | 0.2 |
| 86.6 to 89.3 | 0.3 | 1.3 | 3.3 | 5.2 | 10.4 | 4.3 |
| 89.3 to 91.9 | 0.6 | 2.1 | 5.4 | 8.8 | 16.0 | 6.8 |
| 91.9 to 94.5 | 0.4 | 1.4 | 3.6 | 6.7 | 11.5 | 4.9 |
| 94.5 to 97.1 | 0.5 | 2.1 | 5.3 | 9.0 | 16.5 | 6.7 |
| 97.1 to 99.8 | 0.3 | 1.1 | 3.0 | 5.9 | 8.8 | 3.9 |
| 99.8 to 102.4 | 0.2 | 0.9 | 2.2 | 3.9 | 6.8 | 2.7 |
| 102.4 to 105.0 | 0.1 | 0.5 | 1.5 | 2.5 | 4.2 | 1.7 |
| 105.0 to 107.6 | 0.1 | 0.6 | 1.5 | 3.3 | 4.7 | 1.9 |
| 107.6 to 110.3 | 0.0 | 0.0 | 0.0 | 0.1 | 0.3 | 0.1 |

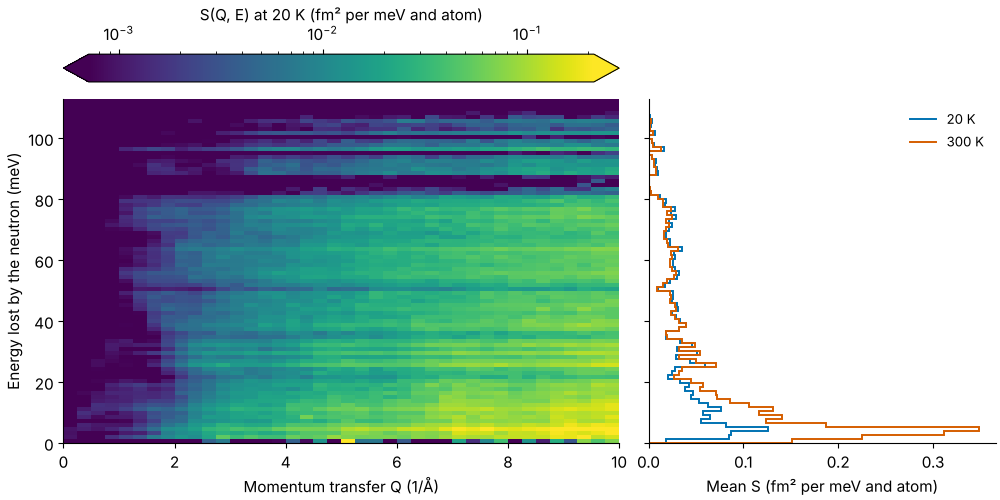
The coherent one-phonon scattering by a powder of S23 at 20 K (left, on a logarithmic scale), and its mean over Q from 2 to 10 1/Å at two temperatures (right). The speckle comes from sampling 100 vectors in each shell of Q.

These are the peaks of the mean spectrum at 20 K. A peak is a bin, 1.31 meV wide, that stands over three combined standard errors above the dip between it and any higher one. The search starts after the first bin that lies wholly above 0.1 THz, and at most the ten highest are listed.

| Energy (meV) | THz | S (fm² per meV and atom) | Standard error of S over ten batches of directions |
| --- | --- | --- | --- |
| 4.6 | 1.11 | 0.1260 | ±0.0028 |
| 8.5 | 2.06 | 0.0650 | ±0.0019 |
| 11.2 | 2.70 | 0.0768 | ±0.0011 |
| 19.0 | 4.60 | 0.0430 | ±0.0010 |
| 25.6 | 6.19 | 0.0597 | ±0.0015 |
| 29.5 | 7.14 | 0.0515 | ±0.0009 |
| 32.2 | 7.78 | 0.0462 | ±0.0008 |
| 38.7 | 9.36 | 0.0393 | ±0.0010 |
| 55.8 | 13.49 | 0.0325 | ±0.0008 |
| 63.7 | 15.39 | 0.0352 | ±0.0006 |

## Limits

As a test, six supercells were drawn from the harmonic phonons' own distribution of displacements, with zero-point motion. This is the rms force that the harmonic constants miss in them, as a share of the whole, at the first of 100, 300 and 600 K where it passes 40%. The test's supercell is smaller than the phonons', and has harmonic constants of its own. A large share need not shift an element's mean frequency much.

| T (K) | All atoms of S23 | Li | O | Rb | Ag | Sb | Tl |
| --- | --- | --- | --- | --- | --- | --- | --- |
| 300 | 26% | 41% | 23% | 27% | 79% | 23% | 40% |

The bars cover the sampling alone. Incoherent scattering, absorption, scattering by several phonons and the modes' widths are left out, as is which Q and E an instrument can reach. For Ag in S23 79% of the rms force isn't harmonic at 300 K, so that element's motion is rough from there. No separate long-range electric term is added to the phonons, so the splitting of longitudinal from transverse optical modes is missing at Γ and rough near it.
